# The statistical mechanics of ZrBClO3

The nominal charges in ZrBClO3 are Zr +4, B +3, Cl -1 and O -2. This works out the orderings within each of its polymorphs, which polymorph is lowest at each temperature, and whether it would split into other compounds. These energies come from a learned interatomic potential, not from DFT, and are for static structures at zero pressure. Heights are in meV per atom above the lowest state that the search found. A structure is given by its space group, its conventional cell in Å and degrees, and one atom of each site, with its Wyckoff position and fractional coordinates. Wave vectors and meshes refer to the primitive cell that was calculated, which isn't always the one printed. An atom's neighbours are those within 1.2 times the distance of its nearest, with each distance scaled by the two atoms' covalent radii, and any within the sum of those radii.

## Exchanges

The energy in eV to exchange two atoms and relax, from the cheapest to the dearest exchange tried:
In S1, in a cell of 48 atoms: O with Cl, 2.29 to 3.85.
In S2, in a cell of 48 atoms: O with Cl, 3.53 to 5.06.
In S3, in a cell of 48 atoms: O with Cl, 2.52 to 3.92.
In S4, in a cell of 48 atoms: B with Zr, 4.33; O with Cl, 3.17 to 4.05.
In S5, in a cell of 48 atoms: B with Zr, 3.29 to 4.91; O with Cl, 1.62 to 4.92.
In S6, in a cell of 48 atoms: B with Zr, 3.76 to 4.42; O with Cl, 1.96 to 5.10.
In S7, in a cell of 48 atoms: B with Zr, 2.77 to 4.10; O with Cl, 1.82 to 4.00.
In S8, in a cell of 48 atoms: B with Zr, 3.48 to 4.79; O with Cl, 2.13 to 3.91.
In S9, in a cell of 48 atoms: B with Zr, 3.41 to 4.34; O with Cl, 2.69 to 3.89.
In S10, in a cell of 48 atoms: O with Cl, 1.55 to 3.06.
In S11, in a cell of 48 atoms: B with Zr, 2.04 to 4.46; O with Cl, 2.46 to 4.16.
In S12, in a cell of 48 atoms: B with Zr, 1.30 to 3.22; O with Cl, 0.52 to 3.60.

## Competing phases

75 phases of these elements were relaxed in the same potential. They are known or predicted structures, some with an element swapped. The lowest mixture of them with the composition ZrBClO3, by shares of the atoms, with formation energies in eV per atom:
0.2083 of ZrCl4 (P2/c), -1.9257
0.1250 of ZrO2 (P21/c), -3.7682
The mixture's formation energy is -2.9427 and that of the lowest state of ZrBClO3 is -2.9013 eV per atom, so the crystal lies 41.4 meV/atom above the mixture at 0 K, without zero-point energy. A competing phase that the list lacks would raise that height.

Other phases, with the space group that each started in, its formation energy in eV per atom and its height in meV per atom above that mixture's plane, which isn't unique, as the mixture has fewer phases than elements:
Cl2 (Cmce) 0.000, 0
ZrCl4 (P2/c) -1.925, 0
ZrO2 (Pbca) -3.761, +8
ZrO2 (Pbca) -3.759, +9
ZrO2 (Pnma) -3.740, +28
ZrCl4 (P-1) -1.872, +54
B2O3 (Cmc21) -2.651, +57
B2O3 (P3121) -2.640, +68
Cl2 (P42/ncm) 0.080, +80
ZrCl4 (Pa-3) -1.805, +121
B2Cl13 (P-1) -0.452, +283
Cl2O (C2/m) 0.023, +302
BCl3 (P63/m) -1.033, +346
Zr6O11 (Pmm2) -3.579, +362
ZrCl3 (P-1) -1.895, +512
ZrCl3 (P63/mcm) -1.894, +513
ZrCl3 (P63/mcm) -1.890, +518
ZrCl3 (C2/m) -1.831, +576
O2 (C2/m) 0.000, +838
O2 (P41212) 0.000, +838
Zr2O3 (Pnma) -3.383, +972
BCl2 (Pbca) -0.808, +1030
Zr6BCl14 (Cmce) -1.906, +1108
ZrCl2 (R3m) -1.821, +1388
ZrCl2 (Pmn21) -1.778, +1431
ZrCl2 (P21/m) -1.778, +1431
ZrCl2 (R-3) -1.752, +1458
Zr6BCl12 (R-3) -1.860, +1471
Zr2Cl2O (C2/m) -2.231, +1788
BCl (P1) -0.591, +2166
BCl (P212121) -0.518, +2239
Zr4BCl6 (Pbam) -1.699, +2304
ZrO (P-62m) -2.892, +2342
Zr4Cl4O (R3m) -1.858, +2514
ZrCl (R-3m) -1.430, +3384
ZrCl (C2/m) -1.429, +3386
Zr2BCl2 (R-3m) -1.518, +3436
ZrCl (P-3m1) -1.354, +3461
B6O (R-3m) -0.770, +4075
B36O5 (P-1) -0.641, +4302
B84O11 (P1) -0.605, +4368
B8O (Cm) -0.577, +4417
B8O (P21/m) -0.577, +4417
B8O (Pm) -0.576, +4418
Zr2O (P-31m) -1.989, +4710
Zr2O (P312) -1.963, +4735
Zr2O (P-3m1) -1.925, +4773
Zr5O2 (C2/c) -1.717, +5400
B (R-3m) 0.000, +5514
B (Pnnm) 0.027, +5540
B (R-3m) 0.051, +5564
ZrB12 (Fm-3m) -0.222, +5608
B (P42/nnm) 0.135, +5649
ZrB2 (P6/mmm) -1.079, +5807
Zr3O (R-3c) -1.524, +5906
Zr3O (R32) -1.524, +5907
Zr3O (P6322) -1.523, +5908
Zr2B3 (Cmcm) -0.941, +6219
Zr3B4 (Immm) -0.881, +6396
Zr4O (R-3) -1.224, +6646
ZrB (R-3m) -0.760, +6811
ZrB (Pnma) -0.746, +6825
Zr6O (P-31c) -0.885, +7488
Zr6O (P-31m) -0.872, +7500
Zr2B (R-3m) -0.503, +7754
Zr (Ibam) 0.000, +9628
Zr (P63/mmc) 0.001, +9630
Zr (Fm-3m) 0.045, +9674
Zr (Im-3m) 0.113, +9741

## The polymorphs against temperature

A polymorph is one ordered structure, or one framework with all its orderings, and states of nearly the same structure count as one. Its free energy is its static energy, with the free energy of its own orderings if it has any, plus harmonic vibrations, which for a framework are interpolated between those of up to three orderings. The symmetry copies of a framework's lowest ordering don't count as entropy in it. Polymorphs don't mix: at each temperature the crystal takes the one of lowest free energy. The harmonic estimate flatters floppy frameworks, above all when hot, and knows nothing of melting. Orderings are worked out for only a few frameworks at most, so any other polymorph has no entropy of mixing, and its free energy is an upper bound.

The polymorphs in order of free energy at 300 K, with the space group (at a tolerance of its own, so it can differ from the other tables') and the volume in Å³/atom of the lowest state, and the energy in meV per atom above the products: static, and then the free energy at 100, 300, 600 and 900 K:
S1, Pnma, 14.95: +41.4; +36.4, +31.1, +21.0, +32.3
S2, P21/c, 15.02: +60.2; +56.2, +51.8, +44.1, +57.8
S3, P212121, 13.53: +63.3; +59.3, +56.1, +49.6, +64.3
S6, P21/m, 13.74: +69.5; +65.6, +63.4, +59.1, +76.0
S5, P21/m, 12.04: +68.7; +65.9, +66.2, +66.0, +87.0
S4, P21/c, 11.43: +65.3; +64.1, +66.5, +69.5, +93.7
S12, Pm, 15.21: +77.3; +72.1, +67.1, +57.5, +69.1
S10, P1, 14.89: +76.1; +71.5, +67.2, +59.0, +72.0
S7, Pnma, 12.37: +70.9; +67.4, +67.9, +67.9, +88.9
S14, C2/m, 15.74: +77.9; +73.2, +69.1, +61.3, +74.7
S16, P1, 14.78: +79.3; +74.3, +69.5, +60.2, +72.0
S13, P21, 13.72: +77.6; +73.5, +69.7, +62.3, +76.1
S19, Cm, 15.18: +81.5; +76.2, +71.2, +61.5, +73.0
S8, P21/m, 11.94: +73.0; +71.0, +71.2, +70.9, +91.9
S17, P1, 14.56: +80.1; +75.5, +71.3, +63.0, +75.9
S21, P1, 14.70: +82.5; +77.4, +72.5, +63.1, +74.9
S11, C2/m, 12.51: +76.7; +72.8, +72.6, +71.5, +91.4
S22, P1, 15.21: +83.2; +78.2, +73.1, +63.5, +75.1
S64, Pmma, 16.48: +93.1; +85.2, +75.5, +58.6, +62.8 (its lowest state is S63; soft modes, so its free energy is rough)

Would ZrBClO3 split into other compounds? At each temperature in K, its lowest polymorph, that polymorph's free energy in meV per atom above the products', so that it splits where this is positive, and the reaction:

The products are the lowest mixture of the competing phases at each temperature, as ordered harmonic solids or ideal gases at 1 bar. There are no liquids, so a temperature at which a gas appears is rough. They form no solid solutions, which flatters a hot crystal. Nothing here says how fast it would split. ZrCl4 had over 1% of imaginary modes in a small supercell, which were counted as real, so the products' free energy is rough.

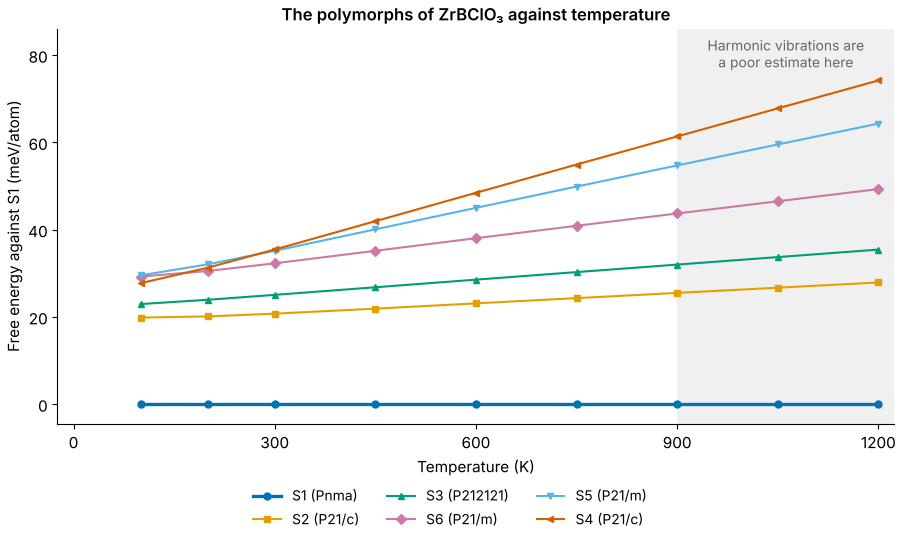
The free energies of the 6 polymorphs that come nearest to the lowest at some temperature up to 900 K, each with harmonic vibrations and any orderings of its own. The lowest is S1 from 100 to 900 K. The next is S2 at 300 K, 20.8 meV/atom higher, and S2 at 900 K, 25.5 meV/atom higher.

